# The statistical mechanics of TiXeO3

The nominal charges in TiXeO3 are Ti +4, Xe +2 and O -2. This works out the orderings within each of its polymorphs, which polymorph is lowest at each temperature, and whether it would split into other compounds. These energies come from a learned interatomic potential, not from DFT, and are for static structures at zero pressure. Heights are in meV per atom above the lowest state that the search found. A structure is given by its space group, its conventional cell in Å and degrees, and one atom of each site, with its Wyckoff position and fractional coordinates. Wave vectors and meshes refer to the primitive cell that was calculated, which isn't always the one printed. An atom's neighbours are those within 1.2 times the distance of its nearest, with each distance scaled by the two atoms' covalent radii, and any within the sum of those radii.

## Exchanges

The energy in eV to exchange two atoms and relax, from the cheapest to the dearest exchange tried:
In S1, in a cell of 60 atoms: Ti with Xe, 4.76 to 10.74.
In S2, in a cell of 60 atoms: Ti with Xe, 8.63 to 10.53.
In S3, in a cell of 60 atoms: Ti with Xe, 3.94 to 9.33.
In S4, in a cell of 60 atoms: Ti with Xe, 4.75 to 10.04.
In S5, in a cell of 60 atoms: Ti with Xe, 5.07 to 9.38.
In S6, in a cell of 60 atoms: Ti with Xe, 4.73 to 10.07.
In S7, in a cell of 60 atoms: Ti with Xe, 4.78 to 9.59.
In S8, in a cell of 60 atoms: Ti with Xe, 4.79 to 10.52.
In S9, in a cell of 60 atoms: Ti with Xe, 4.73 to 10.73.
In S10, in a cell of 60 atoms: Ti with Xe, 4.82 to 10.69.
In S11, in a cell of 60 atoms: Ti with Xe, 4.74 to 10.05.
In S12, in a cell of 60 atoms: Ti with Xe, 8.59 to 10.77.

## Competing phases

56 phases of these elements were relaxed in the same potential. They are known or predicted structures, some with an element swapped. The lowest mixture of them with the composition TiXeO3, by shares of the atoms, with formation energies in eV per atom:
0.2000 of Xe (Fm-3m), -0.0001
0.6000 of TiO2 (Pbcn), -3.2259
0.2000 of O2 (P-1), -0.0017
The mixture's formation energy is -1.9359 and that of the lowest state of TiXeO3 is -1.8778 eV per atom, so the crystal lies 58.1 meV/atom above the mixture at 0 K, without zero-point energy. At 0 K in this potential, TiXeO3 is unstable against decomposition into Xe, TiO2 and O2. A competing phase that the list lacks would raise that height.

Other phases, with the space group that each started in, its formation energy in eV per atom and its height in meV per atom above that mixture's plane:
Xe (P63/mmc) 0.000, 0
TiO2 (Pbca) -3.225, +1
O2 (C2/m) 0.000, +2
TiO2 (I41/amd) -3.223, +2
TiO2 (C2/m) -3.218, +8
Ti9O17 (P-1) -3.200, +150
Ti8O15 (P-1) -3.197, +169
Ti7O13 (P-1) -3.193, +194
Ti6O11 (P-1) -3.187, +229
Ti6O11 (C2/m) -3.169, +246
Ti5O9 (P-1) -3.177, +279
Ti4O7 (P-1) -3.162, +357
Ti4O7 (P-1) -3.085, +434
Ti13O22 (Cmce) -3.114, +481
Ti3O5 (C2/m) -3.138, +491
Ti3O5 (C2/c) -3.135, +494
Ti3O5 (C2/m) -3.123, +506
Ti3O5 (Cmcm) -3.113, +516
Ti11O18 (P1) -3.108, +562
Ti8O13 (R-3) -3.089, +597
Ti5O8 (P1) -3.105, +617
Ti19O30 (P1) -3.100, +652
Ti2O3 (Pnma) -3.106, +765
Ti2O3 (R-3c) -3.094, +777
Ti2O3 (Immm) -3.080, +791
Ti2O3 (P21/m) -3.035, +836
Ti3O4 (I4/mmm) -2.954, +1193
Ti10O13 (C2/m) -2.934, +1273
Ti4O5 (I4/m) -2.890, +1411
Ti6O7 (C2/m) -2.832, +1634
TiO (P-62m) -2.731, +2107
TiO (C2/m) -2.688, +2150
TiO (P-6m2) -2.659, +2179
Ti3O2 (R-3c) -2.191, +3614
Ti2O (P-3m1) -1.935, +4515
Ti2O (Pnnm) -1.930, +4520
Ti2O (Pbcn) -1.924, +4526
Ti2O (P312) -1.894, +4557
Ti5O2 (C2/c) -1.660, +5251
Ti3O (P-31c) -1.492, +5764
Ti3O (P312) -1.488, +5768
Ti3O (R32) -1.476, +5780
Ti3O (R-3c) -1.473, +5783
Ti4O (R-3) -1.191, +6549
Ti5O (C2/c) -0.995, +7067
Ti6O (P-31c) -0.873, +7420
Ti6O (P-31m) -0.865, +7427
Ti (P63/mmc) 0.000, +9674
Ti (P6/mmm) 0.010, +9684
Ti (Fm-3m) 0.069, +9743

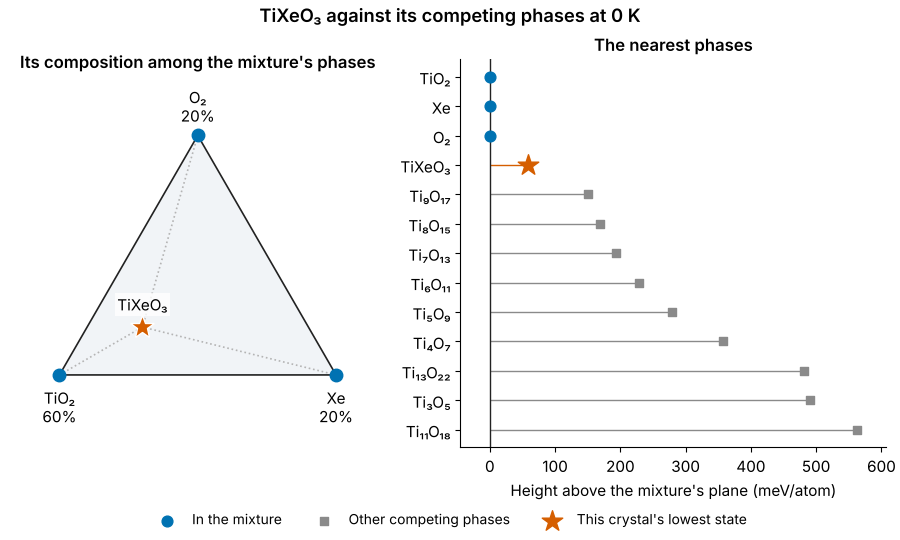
At 0 K the lowest state of TiXeO3 lies 58.1 meV/atom above the lowest mixture of the competing phases that were tried, which by shares of the atoms is 60% TiO2, 20% Xe and 20% O2. On the right, the lowest form of each nearby phase is set against a plane through the mixture's energies.

## The polymorphs against temperature

A polymorph is one ordered structure, or one framework with all its orderings, and states of nearly the same structure count as one. Its free energy is its static energy, with the free energy of its own orderings if it has any, plus harmonic vibrations, which for a framework are interpolated between those of up to three orderings. The symmetry copies of a framework's lowest ordering don't count as entropy in it. Polymorphs don't mix: at each temperature the crystal takes the one of lowest free energy. The harmonic estimate flatters floppy frameworks, above all when hot, and knows nothing of melting. Orderings are worked out for only a few frameworks at most, so any other polymorph has no entropy of mixing, and its free energy is an upper bound.

The polymorphs in order of free energy at 300 K, with the space group (at a tolerance of its own, so it can differ from the other tables') and the volume in Å³/atom of the lowest state, and the energy in meV per atom above the products: static, and then the free energy at 100, 300, 600 and 900 K:
S326, P1, 25.85: +65.6; +65.0, +108.3, +188.3, +265.2 (soft modes, so its free energy is rough)
S89, P1, 23.94: +61.3; +62.4, +108.7, +193.3, +274.9
S36, P1, 23.89: +60.2; +61.7, +108.7, +194.5, +277.1
S15, P1, 23.83: +59.8; +61.5, +108.8, +194.9, +278.0
S73, P1, 24.05: +61.0; +62.3, +108.8, +193.8, +275.7
S27, P1, 23.89: +60.1; +61.7, +108.8, +194.8, +277.7
S18, P1, 23.81: +59.9; +61.6, +108.9, +195.1, +278.1
S67, P1, 24.07: +60.9; +62.2, +108.9, +194.2, +276.3
S79, P1, 24.11: +61.2; +62.5, +109.1, +194.2, +276.3
S7, P1, 23.50: +59.5; +61.4, +109.1, +195.9, +279.6
S30, P1, 23.75: +60.1; +61.8, +109.2, +195.4, +278.5
S239, P1, 24.58: +64.0; +64.3, +109.2, +191.6, +271.0 (soft modes, so its free energy is rough)
S1, P1, 23.23: +58.1; +60.5, +109.2, +197.6, +282.8
S35, P1, 23.61: +60.2; +61.9, +109.3, +195.7, +279.0
S19, P1, 23.33: +59.9; +61.8, +109.6, +196.5, +280.4
S214, P1, 24.52: +63.2; +64.0, +109.6, +193.0, +273.2 (its lowest state is S181)
S268, P1, 24.98: +64.4; +64.8, +109.8, +192.5, +272.0 (soft modes, so its free energy is rough)
S271, P1, 24.99: +64.4; +65.0, +110.1, +193.0, +272.8 (soft modes, so its free energy is rough)
S2, P1, 23.27: +58.1; +60.9, +110.2, +199.6, +285.8
S295, P1, 25.08: +64.8; +65.3, +110.3, +193.1, +272.7 (soft modes, so its free energy is rough)
S289, P1, 25.18: +64.8; +65.3, +110.5, +193.6, +273.5 (soft modes, so its free energy is rough)
S372, P1, 26.01: +68.8; +68.0, +110.6, +189.8, +265.8 (soft modes, so its free energy is rough)
S6, P1, 23.38: +59.5; +62.0, +110.9, +199.5, +284.9
S3, P1, 23.29: +59.2; +61.8, +111.0, +199.9, +285.7
S5, P1, 23.24: +59.4; +62.0, +111.2, +200.2, +286.1
S8, P1, 23.30: +59.5; +62.2, +111.4, +200.4, +286.4
S4, P1, 23.25: +59.3; +62.0, +111.4, +200.8, +287.0
S312, P1, 25.01: +65.1; +65.8, +111.5, +195.1, +275.6
S354, P1, 24.98: +66.7; +67.2, +112.3, +195.2, +275.0 (soft modes, so its free energy is rough)
S133, P1, 23.20: +62.1; +64.6, +113.6, +202.3, +288.0 (vibrations borrowed from the most alike state)
S83, P1, 22.87: +61.2; +64.0, +114.0, +204.2, +291.2

Would TiXeO3 split into other compounds? At each temperature in K, its lowest polymorph, that polymorph's free energy in meV per atom above the products', so that it splits where this is positive, and the reaction:
0 (static): S1, +58.1; TiXeO3 → Xe + TiO2 + O (as solid O2)
100: S1, +60.5; 2 TiXeO3 → 2 Xe + 2 TiO2 + O2 (gas)
200: S1, +78.9; 2 TiXeO3 → 2 Xe (gas) + 2 TiO2 + O2 (gas)
300: S326, +108.3; 2 TiXeO3 → 2 Xe (gas) + 2 TiO2 + O2 (gas)
450: S326, +148.8; 2 TiXeO3 → 2 Xe (gas) + 2 TiO2 + O2 (gas)
600: S326, +188.3; 2 TiXeO3 → 2 Xe (gas) + 2 TiO2 + O2 (gas)
750: S326, +227.1; 2 TiXeO3 → 2 Xe (gas) + 2 TiO2 + O2 (gas)
900: S326, +265.2; 2 TiXeO3 → 2 Xe (gas) + 2 TiO2 + O2 (gas)

In this potential, at 100 K TiXeO3 is unstable, and would split into TiO2, Xe and O2 gas; at 200, 300, 450, 600, 750 and 900 K it is unstable, and would split into TiO2, O2 gas and Xe gas. The products are the lowest mixture of the competing phases at each temperature, as ordered harmonic solids or ideal gases at 1 bar. There are no liquids, so a temperature at which a gas appears is rough. They form no solid solutions, which flatters a hot crystal. Nothing here says how fast it would split.

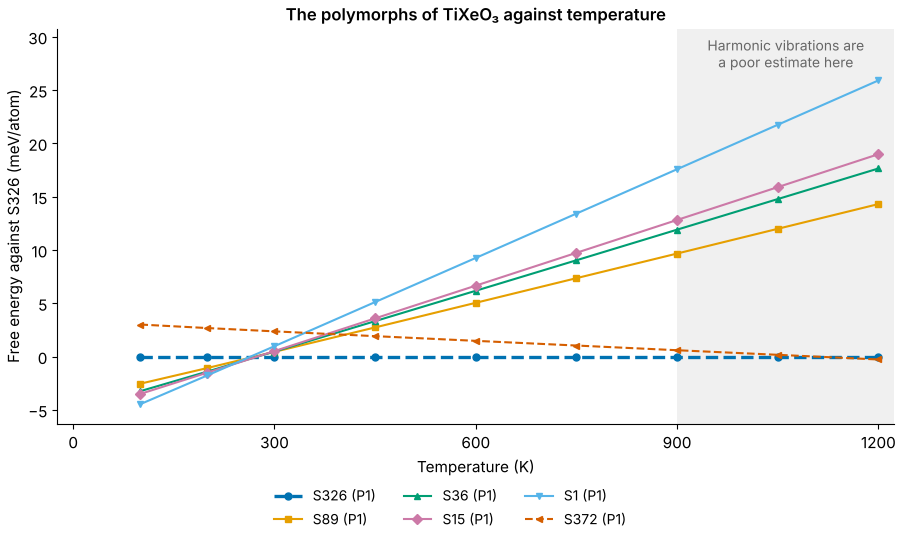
The free energies of the 6 polymorphs that come nearest to the lowest at some temperature up to 900 K, each with harmonic vibrations and any orderings of its own. The lowest is S1 from 100 to 200 K and S326 from 300 to 900 K. The next is S89 at 300 K, 0.4 meV/atom higher, and S372 at 900 K, 0.6 meV/atom higher. Dashed lines are rough: S326 and S372 owe much to soft modes, where the harmonic estimate is poor.

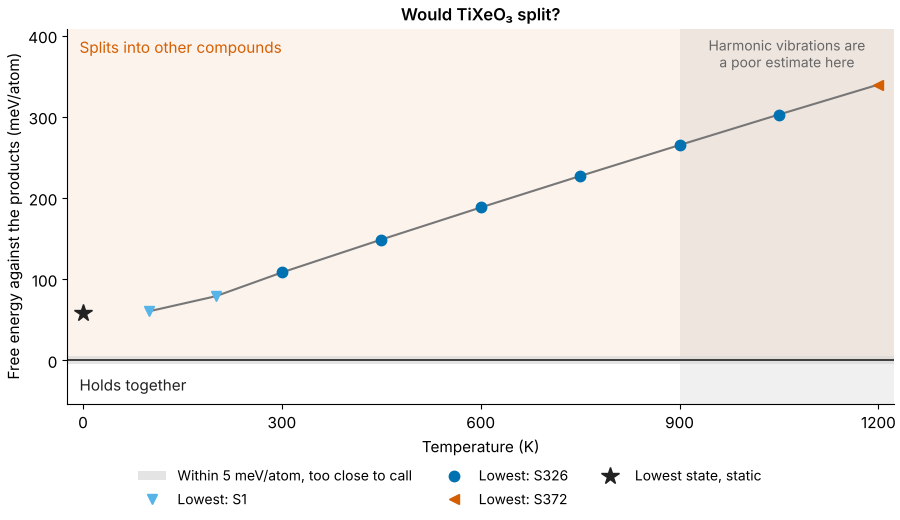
The free energy of the lowest polymorph against the lowest products at each temperature, in the learned potential with harmonic vibrations on both sides. It lies at +108.3 meV/atom at 300 K and +265.2 at 900 K. S326 owes much to soft modes, where the harmonic estimate is poor. The products are TiO2, O2 gas and Xe gas at 300 K, and the same at 900 K. They form no solid solutions, and nothing is allowed to melt.
